# Permittivity and Born charges: Cs3ReS3F, polymorph S3

The nominal charges in Cs3ReS3F are Cs +1, Re +4, S -2 and F -1.

## The electrons' response

A steady field polarises the electrons while the nuclei stay where they are. Density-functional perturbation theory gives that response, local fields included, here in r²SCAN in our DFT code, starting from a mesh of 4×3×4 k-points. The cell is the one that was relaxed for the vibrations, in r²SCAN+rVV10, and the axes are its Cartesian ones. The gap in this run is 1.37 eV.

It returned the following, as our script lays it out, with the sites numbered from 0 in the order F1, F2, S1, S2, S3, S4, S5, S6, Cs1, Cs2, Cs3, Cs4, Cs5, Cs6, Re1, Re2.

```
  ε∞ (high-frequency dielectric tensor):
        3.810745    -0.000000     0.052447
       -0.000000     3.928185     0.000000
        0.052447     0.000000     3.899339
  Born effective charges Z* (e; rows j = field, columns β = displacement):
    site 0:
         -1.372999     0.089130    -0.096354
          0.128265    -1.554569     0.082487
         -0.091445    -0.003908    -1.422969
    site 1:
         -1.372999    -0.089130    -0.096354
         -0.128265    -1.554569    -0.082487
         -0.091445     0.003908    -1.422969
    site 2:
         -1.819915     0.559346     0.801654
          0.850603    -0.728422    -0.622556
          0.774089    -0.403824    -1.342032
    site 3:
         -2.103447     0.629339    -0.649767
          0.936044    -0.662090     0.485664
         -0.644568     0.278705    -0.964902
    site 4:
         -1.819915    -0.559346     0.801654
         -0.850603    -0.728422     0.622556
          0.774089     0.403824    -1.342032
    site 5:
         -2.103447    -0.629339    -0.649767
         -0.936044    -0.662090    -0.485664
         -0.644568    -0.278705    -0.964902
    site 6:
         -0.624197     0.113144    -0.195767
          0.188240    -0.736686     1.165402
         -0.170854     0.686829    -2.486979
    site 7:
         -0.624197    -0.113144    -0.195767
         -0.188240    -0.736686    -1.165402
         -0.170854    -0.686829    -2.486979
    site 8:
          1.135756     0.000000    -0.010137
          0.000000     1.004164     0.000000
         -0.143909    -0.000000     1.615467
    site 9:
          0.968174    -0.000000     0.106863
         -0.000000     1.704374     0.000000
          0.001430    -0.000000     1.613689
    site 10:
          1.555998     0.000000     0.111336
          0.000000     1.460463     0.000000
          0.184548     0.000000     1.040527
    site 11:
          1.513532     0.000000    -0.125190
          0.000000     1.403308    -0.000000
         -0.054631    -0.000000     1.156860
    site 12:
          1.602215     0.000000    -0.038005
          0.000000     1.185236     0.000000
         -0.008612     0.000000     1.647222
    site 13:
          1.634811     0.000000     0.071861
          0.000000     1.441921     0.000000
          0.132656     0.000000     1.730894
    site 14:
          1.715315     0.014744     0.081870
          0.030825    -0.417965     0.064201
          0.077036     0.116800     1.814551
    site 15:
          1.715315    -0.014744     0.081870
         -0.030825    -0.417965    -0.064201
          0.077036    -0.116800     1.814551
  Z* charge neutrality: 0.00310166 e pre-enforcement
  ε∞ is read to err by 0.017310, Z* by 0.009407 e
```

This build chooses its own k-points for the field. Its relative estimates, times the values, put the error of ε∞ at 0.0173 and that of the charges at 0.00941 e.

The principal values of the electronic permittivity ε∞ are 3.786, 3.924 and 3.928, with a mean of 3.879. Their square roots, 1.946, 1.981 and 1.982, are the refractive indices well below the gap and above the vibrations.

## Born charges

A Born charge Z*(αβ) is the dipole along α that appears for each Å that the atom moves along β, which is also the force along β in a field along α. The charges have to sum to zero over the cell. Our DFT code's raw ones missed that by 0.0031 e, which it took off itself. The printed tensors come to the following in e, for one atom of each site:

| Site | Atoms | Mean | Principal values of the symmetric part |
| --- | --- | --- | --- |
| F1 | 2 | -1.450 | -1.63 -1.43 -1.28 |
| S1 | 2 | -1.297 | -2.78 -0.76 -0.36 |
| S2 | 2 | -1.243 | -2.76 -0.67 -0.30 |
| S5 | 2 | -1.283 | -2.91 -0.62 -0.32 |
| Cs1 | 1 | 1.252 | 1.00 1.12 1.63 |
| Cs2 | 1 | 1.429 | 0.96 1.62 1.70 |
| Cs3 | 1 | 1.352 | 1.00 1.46 1.60 |
| Cs4 | 1 | 1.358 | 1.14 1.40 1.53 |
| Cs5 | 1 | 1.478 | 1.19 1.59 1.66 |
| Cs6 | 1 | 1.603 | 1.44 1.57 1.80 |
| Re1 | 2 | 1.037 | -0.42 1.67 1.86 |

The mean Born charges are -1.45 on F (nominally -1), -1.27 on S (nominally -2), +1.41 on Cs (nominally +1) and +1.04 on Re (nominally +4). A Born charge differs from the ion's own charge because electrons shift along the bonds as their lengths change. The nominal charges are only those assumed for the formula, and needn't be the ions' own.

## The lattice's part

In a slow field the ions move too, along the modes that were calculated for the vibrations at Γ. A mode with the mass-weighted eigenvector e has the dipole p(α) = Σ Z*(αβ) e(β)/√m, summed over the atoms, and adds 4π(e²/4πε₀) p(α) p(β)/(V ω²) to the permittivity, where e²/4πε₀ = 14.400 eV Å.

For the mode that adds most, at 67 cm⁻¹ (A′), |p|² is 0.06605 e²/amu, ω² is 0.01631 eV/Å²/amu and V is 480.52 Å³. So it adds 4π × 14.400 × 0.06605/(480.52 × 0.01631) = 1.525 to the trace, or 0.508 to the mean. All the real modes that carry a dipole follow.

| cm⁻¹ | Symmetry | Dipole p (e/√amu) | Δε xx | yy | zz | yz | xz | xy | Mean |
| --- | --- | --- | --- | --- | --- | --- | --- | --- | --- |
| 23.8 | A′ | -0.0615 0.0000 0.0085 | 0.682 | 0.000 | 0.013 | 0.000 | -0.094 | 0.000 | 0.232 |
| 40.2 | A″ | 0.0000 0.0047 0.0000 | 0.000 | 0.001 | 0.000 | 0.000 | 0.000 | 0.000 | 0.000 |
| 41.1 | A′ | -0.0618 0.0000 0.0217 | 0.231 | 0.000 | 0.029 | 0.000 | -0.081 | 0.000 | 0.087 |
| 44.0 | A″ | 0.0000 0.0113 0.0000 | 0.000 | 0.007 | 0.000 | 0.000 | 0.000 | 0.000 | 0.002 |
| 45.8 | A′ | 0.0370 0.0000 -0.0639 | 0.067 | 0.000 | 0.199 | 0.000 | -0.115 | 0.000 | 0.089 |
| 49.2 | A′ | 0.1194 0.0000 -0.0086 | 0.602 | 0.000 | 0.003 | 0.000 | -0.043 | 0.000 | 0.202 |
| 53.0 | A″ | 0.0000 0.1994 0.0000 | 0.000 | 1.452 | 0.000 | 0.000 | 0.000 | 0.000 | 0.484 |
| 57.9 | A′ | -0.1295 0.0000 0.1455 | 0.512 | 0.000 | 0.646 | 0.000 | -0.575 | 0.000 | 0.386 |
| 63.6 | A′ | -0.0121 0.0000 -0.0028 | 0.004 | 0.000 | 0.000 | 0.000 | 0.001 | 0.000 | 0.001 |
| 64.2 | A″ | 0.0000 -0.1351 0.0000 | 0.000 | 0.454 | 0.000 | 0.000 | 0.000 | 0.000 | 0.151 |
| 66.6 | A′ | -0.1881 0.0000 -0.1751 | 0.817 | 0.000 | 0.708 | 0.000 | 0.760 | 0.000 | 0.508 |
| 70.3 | A″ | 0.0000 -0.0980 0.0000 | 0.000 | 0.199 | 0.000 | 0.000 | 0.000 | 0.000 | 0.066 |
| 70.8 | A′ | -0.0103 0.0000 -0.0872 | 0.002 | 0.000 | 0.155 | 0.000 | 0.018 | 0.000 | 0.052 |
| 73.0 | A′ | -0.1864 0.0000 0.0530 | 0.669 | 0.000 | 0.054 | 0.000 | -0.190 | 0.000 | 0.241 |
| 74.4 | A″ | 0.0000 0.0913 0.0000 | 0.000 | 0.154 | 0.000 | 0.000 | 0.000 | 0.000 | 0.051 |
| 78.3 | A′ | 0.0631 0.0000 0.2487 | 0.066 | 0.000 | 1.033 | 0.000 | 0.262 | 0.000 | 0.366 |
| 81.9 | A′ | 0.0635 0.0000 0.0632 | 0.062 | 0.000 | 0.061 | 0.000 | 0.061 | 0.000 | 0.041 |
| 84.9 | A″ | 0.0000 -0.0688 0.0000 | 0.000 | 0.067 | 0.000 | 0.000 | 0.000 | 0.000 | 0.022 |
| 90.6 | A″ | 0.0000 0.0154 0.0000 | 0.000 | 0.003 | 0.000 | 0.000 | 0.000 | 0.000 | 0.001 |
| 99.6 | A′ | -0.0606 0.0000 0.0497 | 0.038 | 0.000 | 0.026 | 0.000 | -0.031 | 0.000 | 0.021 |
| 108.6 | A′ | 0.0337 0.0000 0.0413 | 0.010 | 0.000 | 0.015 | 0.000 | 0.012 | 0.000 | 0.008 |
| 113.8 | A″ | 0.0000 0.0444 0.0000 | 0.000 | 0.016 | 0.000 | 0.000 | 0.000 | 0.000 | 0.005 |
| 118.2 | A″ | 0.0000 0.3030 0.0000 | 0.000 | 0.673 | 0.000 | 0.000 | 0.000 | 0.000 | 0.224 |
| 139.8 | A′ | 0.0287 0.0000 -0.0295 | 0.004 | 0.000 | 0.005 | 0.000 | -0.004 | 0.000 | 0.003 |
| 144.9 | A″ | 0.0000 0.0401 0.0000 | 0.000 | 0.008 | 0.000 | 0.000 | 0.000 | 0.000 | 0.003 |
| 145.4 | A′ | -0.3692 0.0000 -0.1705 | 0.660 | 0.000 | 0.141 | 0.000 | 0.305 | 0.000 | 0.267 |
| 150.2 | A′ | 0.0436 0.0000 0.1275 | 0.009 | 0.000 | 0.074 | 0.000 | 0.025 | 0.000 | 0.027 |
| 160.5 | A″ | 0.0000 0.0171 0.0000 | 0.000 | 0.001 | 0.000 | 0.000 | 0.000 | 0.000 | 0.000 |
| 165.0 | A′ | -0.1390 0.0000 0.4425 | 0.073 | 0.000 | 0.737 | 0.000 | -0.231 | 0.000 | 0.270 |
| 171.4 | A′ | 0.0335 0.0000 -0.0561 | 0.004 | 0.000 | 0.011 | 0.000 | -0.007 | 0.000 | 0.005 |
| 172.5 | A″ | 0.0000 -0.0618 0.0000 | 0.000 | 0.013 | 0.000 | 0.000 | 0.000 | 0.000 | 0.004 |
| 181.5 | A″ | 0.0000 0.0590 0.0000 | 0.000 | 0.011 | 0.000 | 0.000 | 0.000 | 0.000 | 0.004 |
| 182.3 | A′ | 0.0472 0.0000 0.0658 | 0.007 | 0.000 | 0.013 | 0.000 | 0.010 | 0.000 | 0.007 |
| 185.9 | A″ | 0.0000 0.1568 0.0000 | 0.000 | 0.073 | 0.000 | 0.000 | 0.000 | 0.000 | 0.024 |
| 190.2 | A″ | 0.0000 0.4264 0.0000 | 0.000 | 0.514 | 0.000 | 0.000 | 0.000 | 0.000 | 0.171 |
| 191.0 | A′ | -0.0852 0.0000 0.0642 | 0.020 | 0.000 | 0.012 | 0.000 | -0.015 | 0.000 | 0.011 |
| 191.8 | A″ | 0.0000 -0.0279 0.0000 | 0.000 | 0.002 | 0.000 | 0.000 | 0.000 | 0.000 | 0.001 |
| 216.9 | A′ | 0.2666 0.0000 0.0693 | 0.155 | 0.000 | 0.010 | 0.000 | 0.040 | 0.000 | 0.055 |
| 262.6 | A′ | 0.0009 0.0000 0.0148 | 0.000 | 0.000 | 0.000 | 0.000 | 0.000 | 0.000 | 0.000 |
| 426.4 | A″ | 0.0000 -0.0155 0.0000 | 0.000 | 0.000 | 0.000 | 0.000 | 0.000 | 0.000 | 0.000 |
| 432.7 | A″ | 0.0000 -0.0976 0.0000 | 0.000 | 0.005 | 0.000 | 0.000 | 0.000 | 0.000 | 0.002 |
| 436.2 | A′ | -0.6294 0.0000 0.4350 | 0.213 | 0.000 | 0.102 | 0.000 | -0.147 | 0.000 | 0.105 |
| 443.5 | A′ | 0.4212 0.0000 0.6569 | 0.092 | 0.000 | 0.225 | 0.000 | 0.144 | 0.000 | 0.106 |
| 444.1 | A″ | 0.0000 -0.5141 0.0000 | 0.000 | 0.137 | 0.000 | 0.000 | 0.000 | 0.000 | 0.046 |
| 457.2 | A′ | 0.0891 0.0000 0.0009 | 0.004 | 0.000 | 0.000 | 0.000 | 0.000 | 0.000 | 0.001 |

With ε∞, the static permittivity is:

```
8.813  0.000  0.156
0.000  7.719  0.000
0.156  0.000  8.170
```

Its principal values are 7.72, 8.13 and 8.85, with a mean of 8.23, of which the lattice gives 53%. It is the value at fixed cell shape, harmonic and at 0 K.

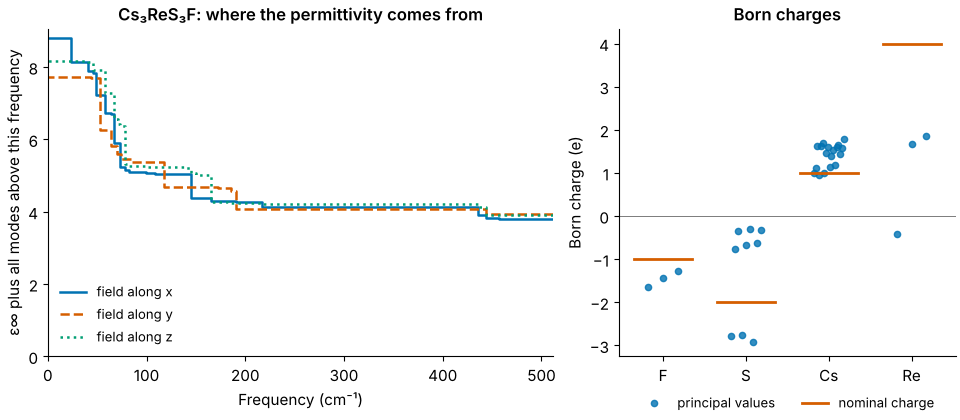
Left: the diagonal entries of the permittivity of polymorph S3 of Cs3ReS3F, as ε∞ plus what each real polar mode adds, summed from the highest mode down, so that they reach the static values at zero frequency. Right: the three principal values of the Born charge of each site, by element.

## Longitudinal modes

A long longitudinal wave of polarisation carries its own field, which stiffens it. For a wave along the unit vector q, the dynamical matrix gains 4π(e²/4πε₀) (q·p)(q·p)′/(V q·ε∞·q) between any two polar modes. The table has the polar modes' frequencies in cm⁻¹, in order, without that field and for waves along each axis. A row needn't be one mode throughout, since the field mixes them.

| No field | q along x | q along y | q along z |
| --- | --- | --- | --- |
| 23.8 | 24.7 | 23.8 | 23.8 |
| 40.2 | 40.2 | 40.2 | 40.2 |
| 41.1 | 41.5 | 41.1 | 41.1 |
| 44.0 | 44.0 | 44.0 | 44.0 |
| 45.8 | 45.9 | 45.8 | 46.2 |
| 49.2 | 50.7 | 49.2 | 49.2 |
| 53.0 | 53.0 | 57.1 | 53.0 |
| 57.9 | 59.4 | 57.9 | 59.5 |
| 63.6 | 63.6 | 63.6 | 63.6 |
| 64.2 | 64.2 | 66.5 | 64.2 |
| 66.6 | 69.2 | 66.6 | 68.6 |
| 70.3 | 70.3 | 70.8 | 70.3 |
| 70.8 | 70.8 | 71.7 | 71.6 |
| 73.0 | 74.4 | 73.0 | 73.2 |
| 74.4 | 77.4 | 76.4 | 74.4 |
| 78.3 | 80.4 | 78.3 | 81.6 |
| 81.9 | 84.5 | 81.9 | 84.9 |
| 84.9 | 84.9 | 85.7 | 88.7 |
| 90.6 | 90.6 | 90.6 | 90.6 |
| 99.6 | 100.1 | 99.6 | 100.0 |
| 108.6 | 108.7 | 108.6 | 108.8 |
| 113.8 | 113.8 | 113.9 | 113.8 |
| 118.2 | 118.2 | 126.8 | 118.2 |
| 139.8 | 139.8 | 139.8 | 139.8 |
| 144.9 | 144.9 | 145.1 | 144.9 |
| 145.4 | 150.1 | 145.4 | 146.6 |
| 150.2 | 155.8 | 150.2 | 151.1 |
| 160.5 | 160.5 | 160.5 | 160.5 |
| 165.0 | 167.7 | 165.0 | 171.3 |
| 171.4 | 171.6 | 171.4 | 172.5 |
| 172.5 | 172.5 | 172.7 | 180.0 |
| 181.5 | 181.5 | 181.6 | 181.5 |
| 182.3 | 182.5 | 182.3 | 184.4 |
| 185.9 | 185.9 | 186.4 | 185.9 |
| 190.2 | 190.2 | 191.0 | 190.2 |
| 191.0 | 191.6 | 191.8 | 191.8 |
| 191.8 | 191.8 | 205.3 | 191.9 |
| 216.9 | 222.0 | 216.9 | 217.4 |
| 262.6 | 262.6 | 262.6 | 262.6 |
| 426.4 | 426.4 | 426.4 | 426.4 |
| 432.7 | 432.7 | 432.8 | 432.7 |
| 436.2 | 440.6 | 436.2 | 438.0 |
| 443.5 | 444.1 | 443.5 | 444.1 |
| 444.1 | 455.3 | 452.4 | 457.2 |
| 457.2 | 459.4 | 457.2 | 460.9 |

The Lyddane–Sachs–Teller relation checks the bookkeeping: the product of the squared frequencies with the field, over that without it, has to equal ε(0)/ε∞ along q. Along x the product is 2.313, and 8.813/3.811 = 2.313. Along y the product is 1.965, and 7.719/3.928 = 1.965. Along z the product is 2.095, and 8.170/3.899 = 2.095.

Over all directions the highest polar vibration reaches 462 cm⁻¹, against 457 without the field.

## Error bars

The response was calculated again on the same structure in HSE06, from a mesh of 2×2×2, to see how much rests on the functional. That run printed:

```
  ε∞ (high-frequency dielectric tensor):
        3.723868    -0.000000     0.041867
       -0.000000     3.827793     0.000000
        0.041867     0.000000     3.797215
  Born effective charges Z* (e; rows j = field, columns β = displacement):
    site 0:
        -1.38511    0.08900   -0.09910
         0.13105   -1.56106    0.08314
        -0.09415   -0.00204   -1.43810
    site 1:
        -1.38511   -0.08900   -0.09910
        -0.13105   -1.56106   -0.08314
        -0.09415    0.00204   -1.43810
    site 2:
        -1.92261    0.58402    0.85850
         0.92529   -0.74656   -0.67482
         0.82920   -0.42250   -1.40737
    site 3:
        -2.22753    0.65312   -0.69780
         1.02497   -0.67521    0.52790
        -0.68733    0.29381   -1.00426
    site 4:
        -1.92261   -0.58402    0.85850
        -0.92529   -0.74656    0.67482
         0.82920    0.42250   -1.40737
    site 5:
        -2.22753   -0.65312   -0.69780
        -1.02497   -0.67521   -0.52790
        -0.68733   -0.29381   -1.00426
    site 6:
        -0.64036    0.12309   -0.20648
         0.20663   -0.76221    1.26478
        -0.18741    0.71559   -2.63129
    site 7:
        -0.64036   -0.12309   -0.20648
        -0.20663   -0.76221   -1.26478
        -0.18741   -0.71559   -2.63129
    site 8:
         1.14596    0.00000   -0.01665
         0.00000    1.00938    0.00000
        -0.15609   -0.00000    1.66849
    site 9:
         0.97789   -0.00000    0.10922
        -0.00000    1.73830    0.00000
         0.00090   -0.00000    1.64508
    site 10:
         1.60033    0.00000    0.10408
         0.00000    1.48606    0.00000
         0.18680    0.00000    1.05057
    site 11:
         1.56185    0.00000   -0.11707
         0.00000    1.42290   -0.00000
        -0.04841   -0.00000    1.16857
    site 12:
         1.62485    0.00000   -0.03760
         0.00000    1.19051    0.00000
         0.00385    0.00000    1.67964
    site 13:
         1.66300    0.00000    0.08386
         0.00000    1.46064    0.00000
         0.13490    0.00000    1.76088
    site 14:
         1.88867    0.01368    0.08196
         0.02633   -0.40885    0.05490
         0.07872    0.11903    1.99440
    site 15:
         1.88867   -0.01368    0.08196
        -0.02633   -0.40885   -0.05490
         0.07872   -0.11903    1.99440
  Z* charge neutrality: 1.305e-1 e pre-enforcement
  solved inside a basis spanned on kpoints, on 4×4×4 k-points, taken by the longest dipole's decay: ε∞ is read to err by 3.7e-2, Z* by 1.6e-1 e
```

Its mean ε∞ is 3.7830, and its Born charges differ from the first run's by at most 0.180 e. Our DFT code puts this run's own error in ε∞ at 0.037.

The mean of ε∞ is 3.88 ± 0.02. Worked out again, it changes by 0.017 with ε∞ raised by the program's estimate of its error. With the field's response in HSE06 instead it is 3.78, which the error bar leaves out.

The mean static permittivity is 8.23 ± 0.04. Worked out again, it changes by 0.008 with every frequency raised by 0.03%, as the tests moved the first frozen mode, with its noise added in quadrature; by 0.033 with the Born charges raised by the program's estimate of their error; by 0.017 with ε∞ raised by the program's estimate of its error. In quadrature those give 0.038. With the field's response in HSE06 instead it is 8.33, which the error bar leaves out.

The error bars are numerical, and rounded up. They leave out the functional's own error, which is usually the larger, and all effects of temperature.

```
Our DFT code, r²SCAN, ε∞ and the Born charges: 16 atoms (Cm at rest), 4×3×4 k-points, 500 eV, 4 s on one NVIDIA H100 GPU
Our DFT code, HSE06, ε∞ and the Born charges: 16 atoms (Cm at rest), 2×2×2 k-points, 500 eV, 5.9 min on one NVIDIA H100 GPU
```

## Limits

The static value is harmonic, at 0 K and fixed cell shape, and leaves out any conduction by ions or electrons. The gap in r²SCAN is 1.37 eV. Such functionals usually make gaps too narrow, which makes ε∞ too high.
